# The orderings of CoRe6Au on framework F1

CoRe6Au is treated as an alloy, with no charges. This lists ways in which its elements can be arranged on one framework, each relaxed, atoms and cell together. These energies come from a learned interatomic potential, not from DFT, and are for static structures at zero pressure.

Framework F1 was taken from state S1. In its cell of 64 atoms, Co and Au share sites, which gives 12870 arrangements. With the shared sites taken as alike it has space group P63/mmc, and 64 symmetry operations map the cell on itself. Symmetry leaves 265 distinct ones, and all were relaxed.

The mean cell, in Å and degrees: a 10.349, b 10.349, c 10.949, α 74.7, β 105.3, γ 63.9
Its other atoms, in fractional coordinates:
Re 0.706 0.295 0.413
Re 0.164 0.585 0.332
Re 0.417 0.332 0.332
Re 0.706 0.294 0.669
Re 0.461 0.538 0.669
Re 0.417 0.332 0.586
Re 0.706 0.293 0.914
Re 0.663 0.086 0.833
Re 0.418 0.332 0.832
Re 0.207 0.794 0.169
Re 0.462 0.538 0.168
Re 0.419 0.331 0.086
Re 0.455 0.044 0.413
Re 0.915 0.337 0.332
Re 0.169 0.083 0.332
Re 0.456 0.044 0.668
Re 0.212 0.289 0.668
Re 0.169 0.083 0.586
Re 0.457 0.043 0.914
Re 0.414 0.836 0.832
Re 0.169 0.082 0.832
Re 0.957 0.543 0.169
Re 0.212 0.288 0.169
Re 0.168 0.082 0.087
Re 0.207 0.793 0.413
Re 0.663 0.087 0.330
Re 0.918 0.831 0.331
Re 0.208 0.793 0.669
Re 0.963 0.038 0.669
Re 0.919 0.831 0.587
Re 0.207 0.794 0.913
Re 0.164 0.586 0.831
Re 0.918 0.831 0.832
Re 0.706 0.294 0.168
Re 0.961 0.038 0.168
Re 0.917 0.832 0.086
Re 0.958 0.542 0.413
Re 0.413 0.837 0.332
Re 0.668 0.582 0.331
Re 0.957 0.543 0.669
Re 0.712 0.787 0.669
Re 0.668 0.582 0.587
Re 0.956 0.543 0.913
Re 0.913 0.337 0.832
Re 0.668 0.582 0.832
Re 0.456 0.044 0.168
Re 0.712 0.789 0.168
Re 0.668 0.582 0.086
The shared sites:
1 0.458 0.542 0.417
2 0.667 0.083 0.583
3 0.958 0.042 0.917
4 0.167 0.583 0.083
5 0.208 0.292 0.417
6 0.417 0.833 0.583
7 0.708 0.792 0.917
8 0.917 0.333 0.083
9 0.958 0.042 0.417
10 0.167 0.583 0.583
11 0.458 0.542 0.917
12 0.667 0.083 0.083
13 0.708 0.792 0.417
14 0.917 0.333 0.583
15 0.208 0.292 0.917
16 0.417 0.833 0.083

Each line gives the elements on the shared sites in that order, the space group before relaxing if it isn't P1, the number of arrangements that symmetry makes the same as this one, the relaxed volume in Å³/atom, and the energy in meV per atom above the lowest state of CoRe6Au that the search found. These are the 100 lowest of the 265, in no order.

Co Au Au Au Co Co Co Au Co Co Au Au Au Au Co Co, ×64, 14.24, +3.8
Co Au Au Au Co Co Au Au Co Co Co Co Au Au Au Co, C2, ×32, 14.25, +3.8
Au Au Au Co Au Co Co Co Co Au Au Co Au Co Co Au, Cm, ×32, 14.24, +3.7
Co Au Au Co Co Au Co Co Au Co Au Au Co Co Au Au, ×64, 14.25, +3.7
Au Co Co Co Co Co Au Co Au Au Co Au Au Au Au Co, ×64, 14.24, +3.7
Co Co Au Co Au Co Au Au Co Au Au Au Co Co Au Co, ×64, 14.25, +3.6
Au Au Co Au Au Co Co Co Au Co Co Au Co Au Au Co, ×64, 14.24, +3.7
Co Co Au Au Au Co Co Au Au Au Co Co Co Au Au Co, C2/m, ×16, 14.24, +2.4
Co Au Au Au Au Au Co Co Co Au Co Co Au Au Co Co, ×64, 14.25, +3.6
Co Au Au Au Au Co Au Au Co Co Co Co Co Au Au Co, C2, ×32, 14.24, +3.6
Au Au Au Co Co Au Au Co Co Au Co Au Au Co Co Co, ×64, 14.25, +3.7
Co Au Au Co Au Au Au Co Co Au Au Co Co Co Co Au, C2, ×32, 14.24, +3.2
Co Au Au Co Co Au Au Co Co Co Au Au Co Co Au Au, Cm, ×32, 14.25, +2.6
Au Au Au Co Au Au Co Co Co Co Co Au Co Au Co Au, ×64, 14.25, +3.8
Au Au Co Co Au Au Co Co Au Au Co Co Au Au Co Co, Pmmn, ×2, 14.25, 0.0
Au Au Au Co Co Co Au Au Co Au Co Au Co Co Co Au, ×64, 14.24, +3.8
Au Co Au Au Co Co Au Co Co Co Co Au Au Au Au Co, ×64, 14.25, +3.9
Au Co Au Co Au Au Co Co Co Au Co Au Co Co Au Au, C2/c, ×16, 14.25, +2.7
Au Au Co Co Au Co Co Au Co Au Co Co Au Au Au Co, ×64, 14.25, +3.1
Au Au Au Co Au Co Co Co Co Co Co Au Au Au Co Au, ×64, 14.24, +2.3
Co Au Au Au Au Co Au Co Co Co Co Co Co Au Au Au, ×64, 14.24, +3.6
Co Co Co Co Co Co Co Au Au Au Au Au Co Au Au Au, ×64, 14.24, +3.7
Au Co Au Au Co Au Au Co Co Co Co Au Co Au Au Co, ×64, 14.24, +2.4
Au Co Co Au Au Co Co Co Co Au Au Co Co Au Au Au, Cc, ×32, 14.24, +2.4
Au Au Au Co Co Co Co Au Co Au Co Co Au Co Au Au, Cm, ×32, 14.24, +2.5
Co Au Au Co Co Au Au Au Co Co Au Au Co Co Au Co, C2, ×32, 14.25, +2.6
Co Co Au Au Co Co Au Au Co Au Au Au Co Co Au Co, C2, ×32, 14.25, +2.5
Au Co Au Au Co Co Au Co Co Au Co Au Co Co Au Au, ×64, 14.24, +3.1
Au Au Au Co Co Co Au Co Au Co Co Au Co Co Au Au, ×64, 14.24, +3.9
Co Au Au Au Au Co Co Co Co Co Au Au Co Co Au Au, ×64, 14.25, +3.2
Co Co Au Co Au Au Co Co Co Au Au Au Co Co Au Au, ×64, 14.24, +2.6
Co Au Co Au Co Co Co Co Au Co Au Au Au Au Au Co, ×64, 14.24, +3.8
Co Au Au Co Co Co Au Au Au Co Au Au Co Co Au Co, ×64, 14.25, +3.5
Co Co Co Co Co Au Co Co Au Au Au Au Au Au Au Co, Cm, ×32, 14.24, +2.4
Co Co Au Au Co Co Co Co Au Au Co Co Au Au Au Au, P-1, ×32, 14.24, +2.5
Co Au Co Co Au Au Co Co Au Co Au Au Co Au Au Co, ×64, 14.24, +2.7
Co Au Au Au Au Co Co Co Au Co Co Co Co Au Au Au, C2, ×32, 14.24, +2.6
Au Au Co Co Co Co Au Co Au Au Co Au Co Co Au Au, Cm, ×32, 14.24, +3.6
Au Co Au Au Co Au Co Co Au Co Co Au Co Au Au Co, Cm, ×32, 14.24, +3.4
Co Co Au Au Co Co Co Co Co Au Au Au Au Co Au Au, ×64, 14.24, +3.0
Au Au Co Co Co Au Co Au Co Au Co Co Au Au Au Co, ×64, 14.25, +3.7
Co Au Co Co Co Co Au Au Au Au Au Au Co Co Au Co, ×64, 14.24, +3.5
Au Au Au Co Au Au Co Co Co Au Au Co Co Co Co Au, ×64, 14.24, +3.7
Co Co Au Co Au Co Au Co Au Au Co Au Co Au Co Au, Cc, ×32, 14.24, +2.7
Au Au Co Co Au Co Co Au Au Au Co Au Co Au Co Co, ×64, 14.25, +3.6
Au Au Au Co Au Co Co Au Co Au Au Co Au Co Co Co, Cm, ×32, 14.24, +3.8
Co Au Co Co Au Co Co Co Au Au Au Au Co Co Au Au, ×64, 14.25, +3.6
Au Co Co Au Au Co Co Co Au Co Co Au Au Au Co Au, Cm, ×32, 14.25, +3.8
Au Au Au Co Co Co Co Au Au Co Co Au Au Au Co Co, ×64, 14.24, +3.6
Co Au Au Au Co Co Au Au Au Co Co Co Co Au Au Co, ×64, 14.24, +2.6
Au Co Au Co Co Au Co Au Co Au Co Au Au Co Au Co, C2/m, ×16, 14.24, +2.7
Au Co Co Au Co Co Co Au Au Au Au Co Co Au Au Co, ×64, 14.24, +3.5
Co Co Co Co Au Co Au Au Co Au Au Au Co Au Au Co, ×64, 14.25, +3.7
Au Co Co Au Co Au Au Co Co Au Au Co Co Au Au Co, P-1, ×32, 14.24, +3.0
Au Au Co Co Au Co Co Co Co Au Au Co Au Au Co Au, ×64, 14.25, +1.9
Au Co Au Au Co Co Co Au Co Au Au Co Au Au Co Co, ×64, 14.25, +3.7
Co Co Au Co Au Co Co Au Au Co Au Au Co Au Au Co, ×64, 14.25, +3.8
Au Au Co Au Co Au Au Co Co Co Au Co Co Au Au Co, C2, ×32, 14.24, +3.0
Au Au Co Co Co Co Au Au Co Au Au Co Au Au Co Co, Cm, ×32, 14.25, +2.7
Co Au Au Au Co Au Au Co Co Co Au Au Co Co Au Co, Cm, ×32, 14.25, +3.7
Au Au Co Co Co Au Co Co Au Au Co Au Au Au Co Co, Cm, ×32, 14.25, +2.6
Au Au Au Co Co Co Au Au Co Co Co Au Co Au Co Au, ×64, 14.25, +3.9
Au Au Co Co Au Co Co Au Au Au Co Co Au Co Co Au, Pmm2, ×8, 14.24, +2.5
Co Au Au Co Au Co Co Au Co Au Au Co Au Co Co Au, C2/m, ×4, 14.24, +2.2
Au Co Co Au Co Au Co Co Au Au Au Co Co Au Au Co, ×64, 14.24, +3.7
Co Co Co Co Au Co Co Au Au Au Au Au Co Au Au Co, C2/c, ×16, 14.24, +2.4
Co Au Au Au Au Co Co Co Au Co Co Co Au Au Au Co, ×64, 14.24, +3.8
Co Au Au Co Co Au Au Co Au Au Co Co Co Co Au Au, P-1, ×32, 14.24, +3.2
Co Co Au Co Au Co Au Au Co Co Au Au Co Au Au Co, ×64, 14.25, +3.6
Au Au Au Au Au Co Co Au Co Co Au Co Co Au Co Co, ×64, 14.24, +3.5
Co Co Au Au Au Co Co Co Au Au Co Co Au Au Au Co, ×64, 14.25, +3.8
Au Co Au Au Au Co Co Au Co Au Au Co Co Co Au Co, ×64, 14.24, +3.7
Co Co Au Au Co Au Co Co Co Co Au Au Co Au Au Au, ×64, 14.25, +3.6
Au Co Co Co Co Co Au Au Au Au Co Au Co Au Au Co, Fdd2, ×16, 14.24, +2.2
Co Co Co Co Au Co Co Co Co Au Au Au Au Au Au Au, ×64, 14.24, +3.6
Co Co Co Au Co Au Co Co Au Au Au Co Au Au Au Co, Cm, ×32, 14.24, +2.7
Co Co Au Au Au Co Au Co Au Au Co Au Co Au Co Co, ×64, 14.24, +3.9
Co Au Co Co Co Co Au Au Au Co Au Au Co Au Au Co, Cm, ×32, 14.24, +2.5
Co Co Au Au Co Co Co Co Co Co Au Au Au Au Au Au, P-1, ×32, 14.24, +1.9
Au Au Co Co Co Co Au Co Au Co Co Au Co Au Au Au, Fdd2, ×16, 14.24, +2.7
Co Co Au Au Au Au Co Co Au Au Co Co Co Au Au Co, ×64, 14.24, +2.5
Au Co Co Au Co Co Au Co Co Au Co Au Co Au Au Au, ×64, 14.24, +3.7
Au Au Co Co Au Au Co Co Co Au Co Au Au Au Co Co, Cm, ×32, 14.25, +2.7
Co Co Co Au Co Co Au Au Co Au Au Au Co Au Au Co, ×64, 14.25, +3.6
Co Au Co Au Co Co Au Au Co Co Au Au Co Au Au Co, ×64, 14.25, +3.7
Co Au Au Au Au Au Co Co Au Co Co Co Co Au Au Co, ×64, 14.24, +2.6
Co Au Co Co Co Co Au Co Co Co Au Au Au Au Au Au, C2, ×32, 14.24, +3.6
Au Au Co Co Co Au Au Co Au Au Co Au Co Co Au Co, ×64, 14.24, +3.6
Co Co Au Au Co Co Au Co Au Au Au Co Co Au Co Au, C2, ×32, 14.25, +3.9
Co Au Co Co Au Au Au Co Au Au Co Co Co Au Au Co, Cm, ×32, 14.25, +3.7
Co Au Au Au Au Co Au Co Au Co Co Au Co Au Co Co, ×64, 14.24, +3.7
Au Co Au Au Co Au Au Co Co Au Co Au Co Co Au Co, ×64, 14.24, +3.7
Au Co Au Co Au Au Co Co Co Au Co Au Au Au Co Co, P-1, ×32, 14.25, +2.0
Co Co Co Au Co Co Co Au Au Au Au Au Co Au Au Co, ×64, 14.25, +3.8
Au Co Co Co Au Au Co Co Au Au Au Co Co Au Au Co, ×64, 14.25, +3.6
Co Co Au Au Au Au Co Co Co Au Au Au Co Co Au Co, ×64, 14.24, +3.6
Co Au Co Co Co Co Co Co Au Co Au Au Au Au Au Au, ×64, 14.25, +2.6
Co Co Au Co Co Co Au Au Co Au Au Au Co Co Au Au, Cm, ×32, 14.25, +1.4
Co Au Au Co Au Co Au Au Co Au Co Co Au Au Co Co, ×64, 14.24, +3.6
Co Co Au Co Au Au Co Co Co Co Au Au Co Au Au Au, ×64, 14.25, +3.7

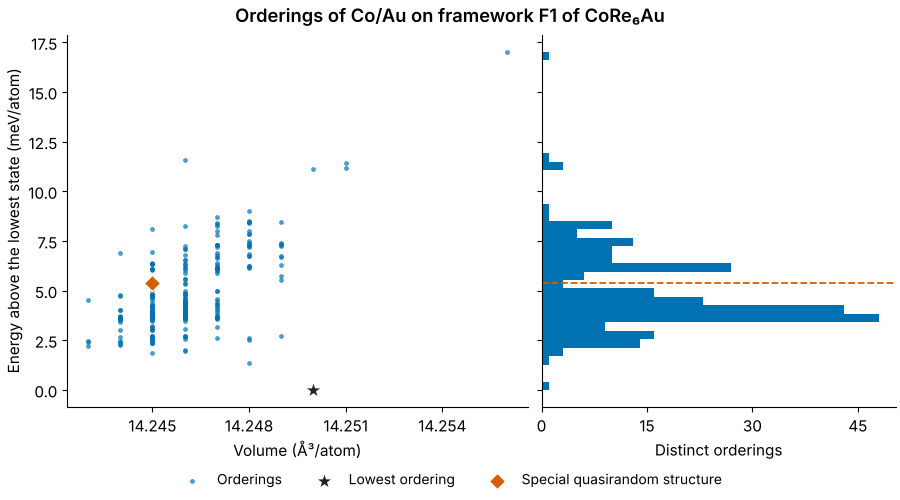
The 265 distinct orderings of Co/Au in the 64-atom cell of framework F1 lie from 0.0 to +17.0 meV/atom once relaxed. The special quasirandom structure lies at +5.4. The mean over all arrangements is +4.7.
